# Permittivity and Born charges: CsRbAgBrF2, polymorph F1

The nominal charges in CsRbAgBrF2 are Cs +1, Rb +1, Ag +1, Br -1 and F -1.

The state of this polymorph that was run is S1.

## The electrons' response

A steady field polarises the electrons while the nuclei stay where they are. Density-functional perturbation theory gives that response, local fields included, here in r²SCAN in our DFT code, starting from a mesh of 5×3×2 k-points. The cell is the one that was relaxed for the vibrations, in r²SCAN+rVV10, and the axes are its Cartesian ones. The gap in this run is 3.01 eV.

It printed the following, with the sites numbered from 0 in the order F1, F2, F3, F4, Br1, Br2, Rb1, Rb2, Ag1, Ag2, Cs1, Cs2.

```
  ε∞ (high-frequency dielectric tensor):
        3.086210     0.000000     0.000000
        0.000000     2.643612     0.000000
        0.000000     0.000000     2.710960
  Born effective charges Z* (e; rows j = field, columns β = displacement):
    site 0:
        -1.19169   -0.00000    0.00000
        -0.00000   -1.32839    0.26621
         0.00000    0.22608   -1.46363
    site 1:
        -1.19169   -0.00000    0.00000
        -0.00000   -1.32839   -0.26621
         0.00000   -0.22608   -1.46363
    site 2:
        -1.19169   -0.00000    0.00000
        -0.00000   -1.32839   -0.26621
         0.00000   -0.22608   -1.46363
    site 3:
        -1.19169   -0.00000    0.00000
        -0.00000   -1.32839    0.26621
         0.00000    0.22608   -1.46363
    site 4:
        -1.35579    0.00000    0.00000
        -0.00000   -0.79471    0.00000
        -0.00000   -0.00000   -0.90820
    site 5:
        -1.35579    0.00000    0.00000
        -0.00000   -0.79471    0.00000
        -0.00000   -0.00000   -0.90820
    site 6:
         1.20217   -0.00000    0.00000
         0.00000    1.17295    0.00000
         0.00000   -0.00000    1.50513
    site 7:
         1.20217   -0.00000    0.00000
         0.00000    1.17295    0.00000
         0.00000   -0.00000    1.50513
    site 8:
         1.12971   -0.00000    0.00000
        -0.00000    0.90249    0.00000
         0.00000   -0.00000    1.16331
    site 9:
         1.12971   -0.00000    0.00000
        -0.00000    0.90249    0.00000
         0.00000   -0.00000    1.16331
    site 10:
         1.40730   -0.00000    0.00000
        -0.00000    1.37606    0.00000
         0.00000    0.00000    1.16702
    site 11:
         1.40730   -0.00000    0.00000
        -0.00000    1.37606    0.00000
         0.00000    0.00000    1.16702
  Z* charge neutrality: 2.030e-2 e pre-enforcement
  solved inside a basis spanned on kpoints, on 6×4×2 k-points, its susceptibility summed on 8×6×4: ε∞ is read to err by 1.2e-2, Z* by 4.6e-2 e
```

From the change between its meshes, our DFT code puts the error of ε∞ at 0.012 and that of the charges at 0.046 e.

The principal values of the electronic permittivity ε∞ are 2.644, 2.711 and 3.086, with a mean of 2.814. Their square roots, 1.626, 1.646 and 1.757, are the refractive indices well below the gap and above the vibrations.

## Born charges

A Born charge Z*(αβ) is the dipole along α that appears for each Å that the atom moves along β, which is also the force along β in a field along α. The charges have to sum to zero over the cell. Our DFT code's raw ones missed that by 0.02 e, which it took off itself. The printed tensors come to the following in e, for one atom of each site:

| Site | Atoms | Mean | Principal values of the symmetric part |
| --- | --- | --- | --- |
| F1 | 4 | -1.328 | -1.65 -1.19 -1.14 |
| Br1 | 2 | -1.020 | -1.36 -0.91 -0.79 |
| Rb1 | 2 | 1.293 | 1.17 1.20 1.51 |
| Ag1 | 2 | 1.065 | 0.90 1.13 1.16 |
| Cs1 | 2 | 1.317 | 1.17 1.38 1.41 |

The mean Born charges are -1.33 on F (nominally -1), -1.02 on Br (nominally -1), +1.29 on Rb (nominally +1), +1.07 on Ag (nominally +1) and +1.32 on Cs (nominally +1). A Born charge differs from the ion's own charge because electrons shift along the bonds as their lengths change. The nominal charges are only those assumed for the formula, and needn't be the ions' own.

## The lattice's part

In a slow field the ions move too, along the modes that were calculated for the vibrations at Γ. A mode with the mass-weighted eigenvector e has the dipole p(α) = Σ Z*(αβ) e(β)/√m, summed over the atoms, and adds 4π(e²/4πε₀) p(α) p(β)/(V ω²) to the permittivity, where e²/4πε₀ = 14.400 eV Å.

For the mode that adds most, at 141 cm⁻¹ (B3u), |p|² is 0.41820 e²/amu, ω² is 0.07287 eV/Å²/amu and V is 297.88 Å³. So it adds 4π × 14.400 × 0.41820/(297.88 × 0.07287) = 3.486 to the trace, or 1.162 to the mean. All the real modes that carry a dipole follow.

| cm⁻¹ | Symmetry | Dipole p (e/√amu) | Δε xx | yy | zz | yz | xz | xy | Mean |
| --- | --- | --- | --- | --- | --- | --- | --- | --- | --- |
| 35.4 | B2u | 0.0000 -0.1219 0.0000 | 0.000 | 1.953 | 0.000 | 0.000 | 0.000 | 0.000 | 0.651 |
| 51.2 | B3u | -0.0101 0.0000 0.0000 | 0.006 | 0.000 | 0.000 | 0.000 | 0.000 | 0.000 | 0.002 |
| 62.0 | B3u | -0.1176 0.0000 0.0000 | 0.593 | 0.000 | 0.000 | 0.000 | 0.000 | 0.000 | 0.198 |
| 64.3 | B2u | 0.0000 0.0218 0.0000 | 0.000 | 0.019 | 0.000 | 0.000 | 0.000 | 0.000 | 0.006 |
| 70.7 | B1u | 0.0000 0.0000 -0.1343 | 0.000 | 0.000 | 0.597 | 0.000 | 0.000 | 0.000 | 0.199 |
| 75.7 | B2u | 0.0000 0.1431 0.0000 | 0.000 | 0.591 | 0.000 | 0.000 | 0.000 | 0.000 | 0.197 |
| 101.2 | B1u | 0.0000 0.0000 -0.1775 | 0.000 | 0.000 | 0.508 | 0.000 | 0.000 | 0.000 | 0.169 |
| 121.3 | B2u | 0.0000 -0.4048 0.0000 | 0.000 | 1.838 | 0.000 | 0.000 | 0.000 | 0.000 | 0.613 |
| 139.2 | B1u | 0.0000 0.0000 -0.2200 | 0.000 | 0.000 | 0.412 | 0.000 | 0.000 | 0.000 | 0.137 |
| 140.8 | B3u | -0.6467 0.0000 0.0000 | 3.486 | 0.000 | 0.000 | 0.000 | 0.000 | 0.000 | 1.162 |
| 170.5 | B3u | -0.0130 0.0000 0.0000 | 0.001 | 0.000 | 0.000 | 0.000 | 0.000 | 0.000 | 0.000 |
| 191.4 | B1u | 0.0000 0.0000 0.4838 | 0.000 | 0.000 | 1.056 | 0.000 | 0.000 | 0.000 | 0.352 |
| 230.8 | B2u | 0.0000 0.5276 0.0000 | 0.000 | 0.863 | 0.000 | 0.000 | 0.000 | 0.000 | 0.288 |
| 300.9 | B1u | 0.0000 0.0000 -0.4990 | 0.000 | 0.000 | 0.454 | 0.000 | 0.000 | 0.000 | 0.151 |

With ε∞, the static permittivity is:

```
7.173  0.000  0.000
0.000  7.908  0.000
0.000  0.000  5.738
```

Its principal values are 5.74, 7.17 and 7.91, with a mean of 6.94, of which the lattice gives 59%. It is the value at fixed cell shape, harmonic and at 0 K.

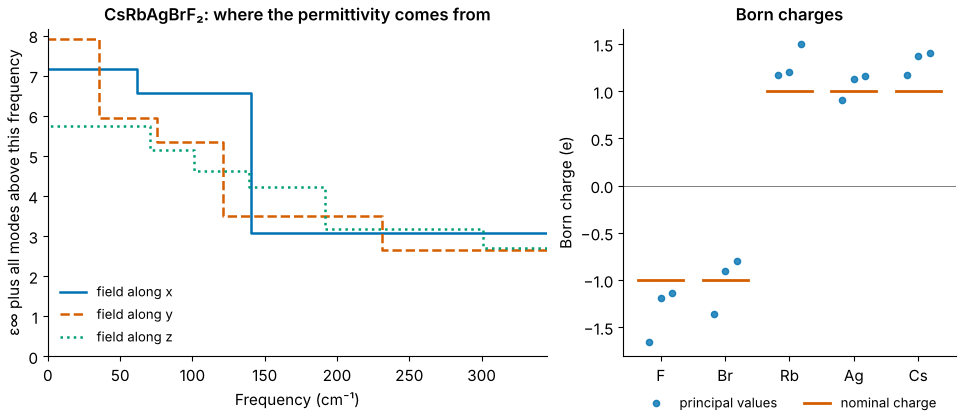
Left: the diagonal entries of the permittivity of polymorph F1 of CsRbAgBrF2, as ε∞ plus what each real polar mode adds, summed from the highest mode down, so that they reach the static values at zero frequency. Right: the three principal values of the Born charge of each site, by element.

## Longitudinal modes

A long longitudinal wave of polarisation carries its own field, which stiffens it. For a wave along the unit vector q, the dynamical matrix gains 4π(e²/4πε₀) (q·p)(q·p)′/(V q·ε∞·q) between any two polar modes. The table has the polar modes' frequencies in cm⁻¹, in order, without that field and for waves along each axis. A row needn't be one mode throughout, since the field mixes them.

| No field | q along x | q along y | q along z |
| --- | --- | --- | --- |
| 35.4 | 35.4 | 40.4 | 35.4 |
| 51.2 | 51.3 | 51.2 | 51.2 |
| 62.0 | 64.3 | 62.0 | 62.0 |
| 64.3 | 64.4 | 64.4 | 64.3 |
| 70.7 | 70.7 | 70.7 | 74.0 |
| 75.7 | 75.7 | 79.1 | 75.7 |
| 101.2 | 101.2 | 101.2 | 106.0 |
| 121.3 | 121.3 | 139.2 | 121.3 |
| 139.2 | 139.2 | 140.8 | 140.8 |
| 140.8 | 170.5 | 147.9 | 144.8 |
| 170.5 | 191.4 | 170.5 | 170.5 |
| 191.4 | 206.5 | 191.4 | 220.6 |
| 230.8 | 230.8 | 273.9 | 230.8 |
| 300.9 | 300.9 | 300.9 | 333.0 |

The Lyddane–Sachs–Teller relation checks the bookkeeping: the product of the squared frequencies with the field, over that without it, has to equal ε(0)/ε∞ along q. Along x the product is 2.324, and 7.173/3.086 = 2.324. Along y the product is 2.991, and 7.908/2.644 = 2.991. Along z the product is 2.116, and 5.738/2.711 = 2.116.

Over all directions the highest polar vibration reaches 333 cm⁻¹, against 301 without the field.

## Error bars

The response was calculated again on the same structure in HSE06, from a mesh of 4×3×2, to see how much rests on the functional. That run printed:

```
  ε∞ (high-frequency dielectric tensor):
        2.943103     0.000000     0.000000
        0.000000     2.570729     0.000000
        0.000000     0.000000     2.628793
  Born effective charges Z* (e; rows j = field, columns β = displacement):
    site 0:
        -1.20048    0.00000    0.00000
         0.00000   -1.33210    0.25918
        -0.00000    0.22255   -1.47340
    site 1:
        -1.20048    0.00000    0.00000
         0.00000   -1.33210   -0.25918
        -0.00000   -0.22255   -1.47340
    site 2:
        -1.20048    0.00000    0.00000
         0.00000   -1.33210   -0.25918
        -0.00000   -0.22255   -1.47340
    site 3:
        -1.20048   -0.00000   -0.00000
         0.00000   -1.33210    0.25918
        -0.00000    0.22255   -1.47340
    site 4:
        -1.37488    0.00000    0.00000
         0.00000   -0.80639    0.00000
        -0.00000    0.00000   -0.91742
    site 5:
        -1.37488    0.00000    0.00000
         0.00000   -0.80639    0.00000
        -0.00000    0.00000   -0.91742
    site 6:
         1.21172    0.00000    0.00000
         0.00000    1.18101    0.00000
        -0.00000    0.00000    1.51201
    site 7:
         1.21172    0.00000    0.00000
         0.00000    1.18101    0.00000
        -0.00000    0.00000    1.51201
    site 8:
         1.15448   -0.00000    0.00000
        -0.00000    0.91088    0.00000
        -0.00000   -0.00000    1.17335
    site 9:
         1.15448   -0.00000    0.00000
        -0.00000    0.91088    0.00000
        -0.00000   -0.00000    1.17335
    site 10:
         1.40965    0.00000   -0.00000
         0.00000    1.37870    0.00000
         0.00000    0.00000    1.17886
    site 11:
         1.40965    0.00000   -0.00000
         0.00000    1.37870    0.00000
         0.00000    0.00000    1.17886
  Z* charge neutrality: 1.072e-5 e pre-enforcement
```

Its mean ε∞ is 2.7142, and its Born charges differ from the first run's by at most 0.025 e. Our DFT code warns that this run's mesh is coarse for a field.

The mean of ε∞ is 2.81 ± 0.02. Worked out again, it changes by 0.012 with ε∞ raised by the program's estimate of its error. With the field's response in HSE06 instead it is 2.71, which the error bar leaves out.

The mean static permittivity is 6.94 ± 0.26. Worked out again, it changes by 0.015 with every frequency raised by 0.13%, as the tests moved the first frozen mode, with its noise added in quadrature; by 0.256 with the Born charges raised by the program's estimate of their error; by 0.012 with ε∞ raised by the program's estimate of its error. In quadrature those give 0.257. With the field's response in HSE06 instead it is 6.91, which the error bar leaves out.

The error bars are numerical, and rounded up. They leave out the functional's own error, which is usually the larger, and all effects of temperature.

```
Our DFT code, r²SCAN, ε∞ and the Born charges: 12 atoms (Pmmn at rest), 5×3×2 k-points, 500 eV, 109 s on 16 CPU threads (Intel(R) Xeon(R) Processor @ 2.30GHz)
Our DFT code, HSE06, ε∞ and the Born charges: 12 atoms (Pmmn at rest), 4×3×2 k-points, 500 eV, 9.9 min on 16 CPU threads (Intel(R) Xeon(R) Processor)
```

## Limits

The static value is harmonic, at 0 K and fixed cell shape, and leaves out any conduction by ions or electrons.
